# The vibrations of Mn2Si3S9O

The nominal charges in Mn2Si3S9O are Mn +4, Si +4, S -2 and O -2. These are the harmonic vibrations of its low states, in a learned interatomic potential.

## S1, at 0.0 meV/atom

Harmonic phonons, in a supercell of 45 atoms: the mean frequency is 8.81 THz and the highest 33.48 THz.
At Γ, in THz: 0.00 0.00 0.00 1.41 1.95 2.29 2.69 2.87 3.13 3.33 3.48 3.69 4.29 4.44 4.67 4.82 5.51 5.63 6.05 6.73 6.92 6.96 7.30 7.50 7.54 8.20 8.54 8.92 9.28 9.77 10.59 11.44 12.34 12.65 14.14 14.45 14.61 15.67 15.97 16.49 16.82 17.16 18.38 20.33 33.06
This small supercell only interpolates most wave vectors, so imaginary modes in it are weak evidence of instability. They came out at q = (0, 0, 0.5), 1.53i THz; q = (0, 0, 0.333), 1.28i THz; q = (0, 0.5, 0.5), 0.84i THz; q = (0, 0.333, -0.333), 0.57i THz.
On the mesh, 0.6% of the modes came out below 0.3i THz. Imaginary modes count as real in what follows.
The zero-point energy is 54.7 meV/atom. The vibrational free energy is 12.6 meV/atom at 300 K and -242.2 at 900 K, with entropies of 3.18 and 6.21 k per atom.

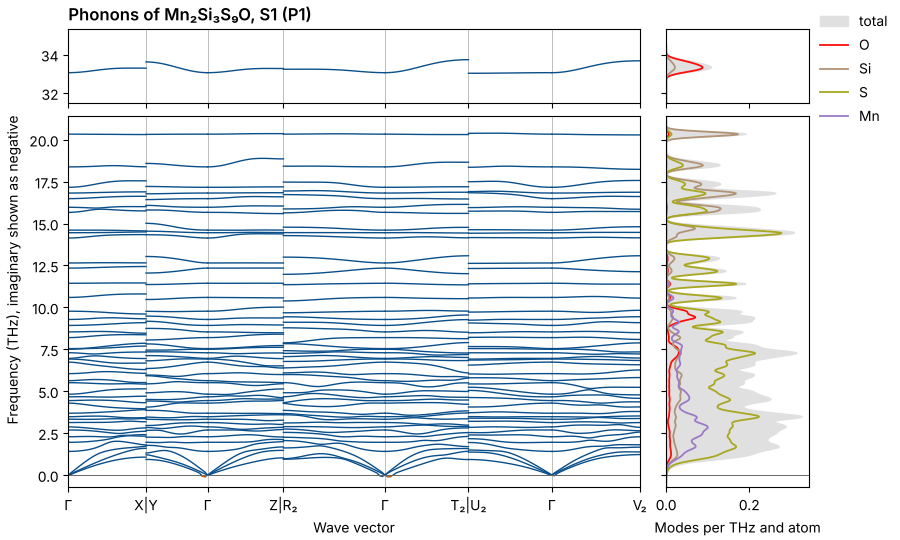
The phonon dispersion of S1, the lowest state, and its density of states by element, from finite displacements in a supercell of 480 atoms in the learned potential, with no splitting of longitudinal and transverse optical modes at Γ (the frequency axis is broken). No branch is imaginary by more than 0.1i THz. The search's smaller supercell had given 1.53i THz at q = (0, 0, 0.5), which this one doesn't bear out. The top tenth of the frequency range, which ends near 33.8 THz, is 80% O and 19% Si by kinetic energy, and the lowest 15% of the modes are 61% S and 26% Mn.

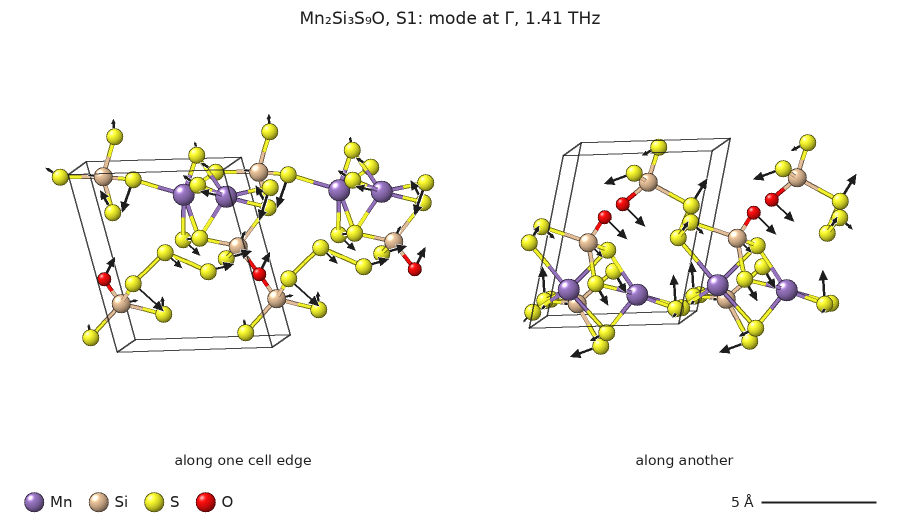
The lowest optical mode at Γ, in S1: 1.41 THz (47 cm⁻¹). By kinetic energy it is 78% S. The arrows give the atoms' displacements, much enlarged and seen along two edges of the cell. Those under 15% of the largest are left out.

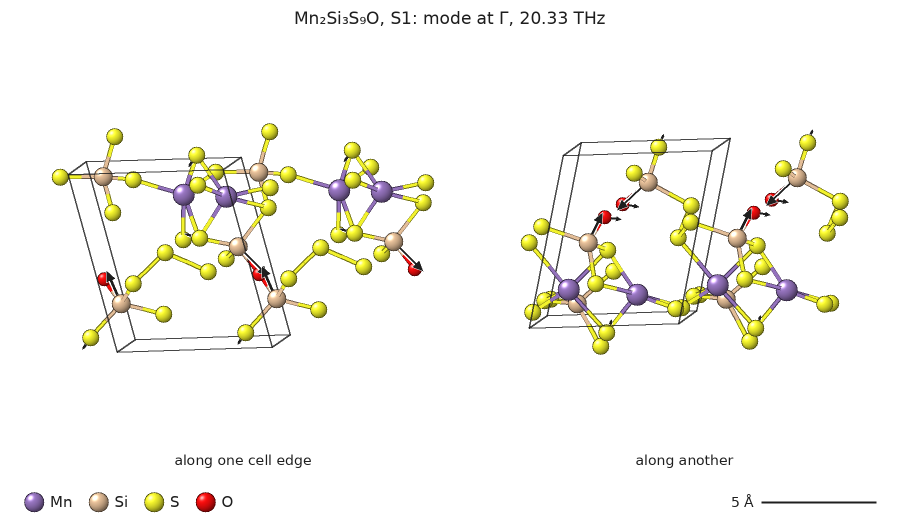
The mode at Γ in which Si carries most of the motion, in S1: 20.33 THz (678 cm⁻¹). By kinetic energy it is 90% Si. The arrows give the atoms' displacements, much enlarged and seen along two edges of the cell. Those under 15% of the largest are left out.

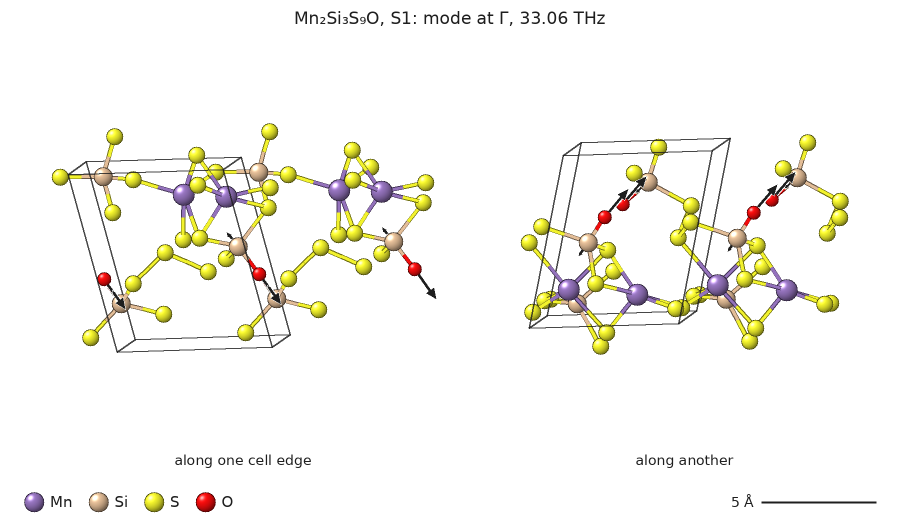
The highest mode at Γ, in S1: 33.06 THz (1103 cm⁻¹). By kinetic energy it is 81% O and 19% Si. The arrows give the atoms' displacements, much enlarged and seen along two edges of the cell. Those under 15% of the largest are left out.

## S5, at +7.5 meV/atom

Harmonic phonons, in a supercell of 60 atoms: the mean frequency is 8.82 THz and the highest 33.68 THz.
This small supercell only interpolates most wave vectors, so imaginary modes in it are weak evidence of instability. They came out at q = (0, 0.5, 0.5), 0.61i THz.
The zero-point energy is 54.7 meV/atom. The vibrational free energy is 12.8 meV/atom at 300 K and -241.7 at 900 K, with entropies of 3.18 and 6.20 k per atom.

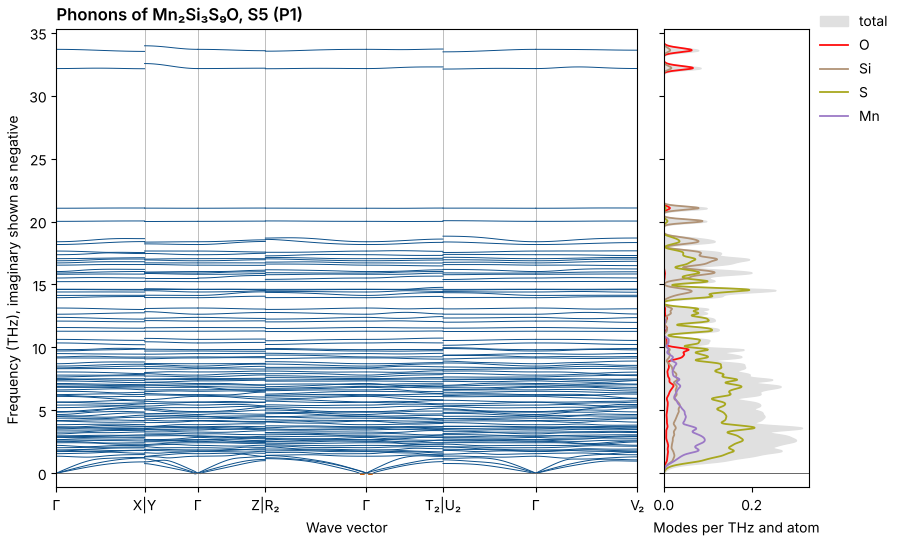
The phonon dispersion of S5, at +7.5 meV/atom, and its density of states by element, from finite displacements in a supercell of 480 atoms in the learned potential, with no splitting of longitudinal and transverse optical modes at Γ. No branch is imaginary by more than 0.1i THz. The search's smaller supercell had given 0.61i THz at q = (0, 0.5, 0.5), which this one doesn't bear out. The top tenth of the frequency range, which ends near 34.0 THz, is 80% O and 20% Si by kinetic energy, and the lowest 15% of the modes are 61% S and 26% Mn.

## S7, at +8.5 meV/atom

Harmonic phonons, in a supercell of 60 atoms: the mean frequency is 8.79 THz and the highest 33.84 THz.
This small supercell only interpolates most wave vectors, so imaginary modes in it are weak evidence of instability. They came out at q = (0.5, 0.5, 0.5), 1.11i THz (its cell is too large to follow); q = (0.5, 0.5, 0), 1.07i THz (its cell is too large to follow); q = (0.5, 0, 0), 0.66i THz (its cell is too large to follow); q = (0.5, 0, 0.5), 0.62i THz (its cell is too large to follow).
On the mesh, 0.7% of the modes came out below 0.3i THz. Imaginary modes count as real in what follows.
The zero-point energy is 54.6 meV/atom. The vibrational free energy is 11.6 meV/atom at 300 K and -245.2 at 900 K, with entropies of 3.22 and 6.24 k per atom.

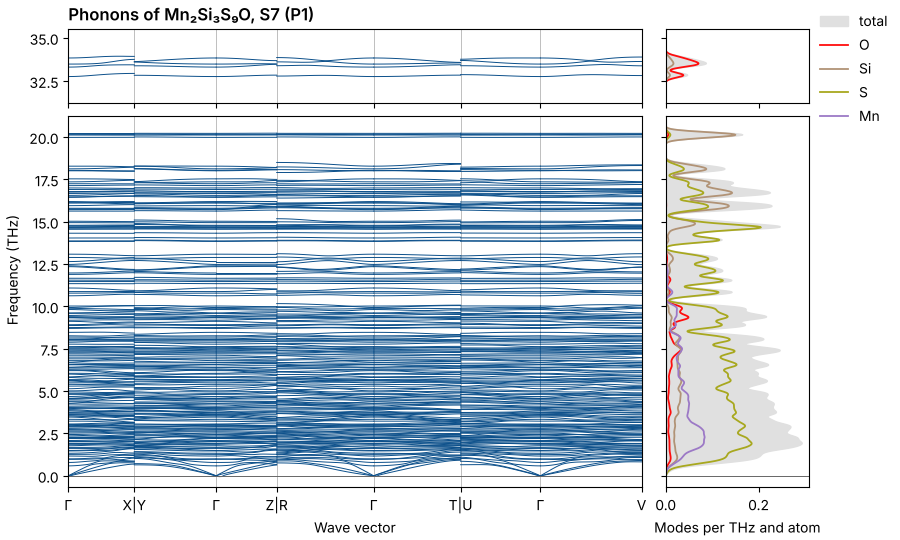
The phonon dispersion of S7, at +8.5 meV/atom, and its density of states by element, from finite displacements in a supercell of 480 atoms in the learned potential, with no splitting of longitudinal and transverse optical modes at Γ (the frequency axis is broken). No branch is imaginary by more than 0.1i THz. The search's smaller supercell had given 1.11i THz at q = (0.5, 0.5, 0.5), which this one doesn't bear out. The top tenth of the frequency range, which ends near 34.0 THz, is 81% O and 19% Si by kinetic energy, and the lowest 15% of the modes are 63% S and 25% Mn.
